# The orderings of Sr3Sn2Mo7O28 on framework F1

The nominal charges in Sr3Sn2Mo7O28 are Sr +2, Sn +4, Mo +6 and O -2. This lists ways in which its elements can be arranged on one framework, each relaxed, atoms and cell together. These energies come from a learned interatomic potential, not from DFT, and are for static structures at zero pressure.

Framework F1 was taken from state S1. In its cell of 40 atoms, Mo and Sn share sites, which gives 36 arrangements. With the shared sites taken as alike it has space group P1, and 1 symmetry operations map the cell on itself. Symmetry leaves 36 distinct ones, and all were relaxed. In 6 the atoms left the framework as they relaxed.

The mean cell, in Å and degrees: a 7.434, b 7.447, c 10.162, α 109.8, β 88.8, γ 100.7
Its other atoms, in fractional coordinates:
Sr 0.112 0.667 0.849
Sr 0.318 0.545 0.157
Sr 0.858 0.944 0.158
O 0.548 0.960 0.179
O 0.568 0.652 0.357
O 0.726 0.050 0.450
O 0.742 0.598 0.138
O 0.444 0.240 0.435
O 0.315 0.488 0.660
O 0.993 0.037 0.944
O 0.141 0.107 0.591
O 0.415 0.552 0.930
O 0.668 0.230 0.965
O 0.455 0.907 0.596
O 0.274 0.862 0.348
O 0.606 0.307 0.702
O 0.494 0.855 0.836
O 0.403 0.252 0.163
O 0.120 0.161 0.337
O 0.208 0.555 0.436
O 0.982 0.387 0.147
O 0.921 0.759 0.436
O 0.784 0.000 0.702
O 0.786 0.684 0.888
O 0.665 0.592 0.600
O 0.032 0.340 0.848
O 0.171 0.853 0.096
O 0.946 0.390 0.574
O 0.761 0.338 0.322
O 0.100 0.832 0.681
O 0.320 0.153 0.840
The shared sites:
1 0.198 0.813 0.503
2 0.162 0.317 0.522
3 0.564 0.610 0.808
4 0.543 0.098 0.789
5 0.762 0.389 0.146
6 0.336 0.044 0.221
7 0.680 0.316 0.502
8 0.701 0.816 0.502
9 0.037 0.093 0.792

Each line gives the elements on the shared sites in that order, the space group before relaxing if it isn't P1, the number of arrangements that symmetry makes the same as this one, the relaxed volume in Å³/atom, and the energy in meV per atom above the lowest state of Sr3Sn2Mo7O28 that the search found. 

Mo Mo Sn Sn Mo Mo Mo Mo Mo, ×1, 13.10, +65.8
Mo Mo Mo Mo Mo Mo Mo Sn Sn, ×1, 13.08, +73.9
Mo Sn Sn Mo Mo Mo Mo Mo Mo, ×1, 13.10, +91.8
Sn Mo Mo Mo Mo Mo Mo Mo Sn, ×1, 13.05, +96.1
Mo Sn Mo Mo Mo Sn Mo Mo Mo, ×1, 12.86, +67.8
Mo Mo Mo Mo Mo Mo Sn Mo Sn, ×1, 12.69, +21.5
Mo Mo Mo Sn Mo Sn Mo Mo Mo, ×1, 12.89, +51.2
Mo Mo Mo Mo Sn Mo Mo Mo Sn, ×1, 13.16, +94.7, left the framework
Sn Mo Mo Mo Sn Mo Mo Mo Mo, ×1, 12.92, +70.1
Mo Mo Mo Mo Sn Mo Mo Sn Mo, ×1, 13.24, +55.0, left the framework
Mo Mo Mo Mo Sn Mo Sn Mo Mo, ×1, 13.08, +62.8, left the framework
Sn Mo Mo Mo Mo Mo Mo Sn Mo, ×1, 12.67, +39.4
Mo Sn Mo Sn Mo Mo Mo Mo Mo, ×1, 12.94, +28.8
Mo Mo Sn Mo Mo Sn Mo Mo Mo, ×1, 13.07, +116.1
Mo Mo Mo Mo Mo Mo Sn Sn Mo, ×1, 12.66, +32.5
Sn Mo Mo Mo Mo Mo Sn Mo Mo, ×1, 12.73, +36.0
Mo Mo Mo Sn Sn Mo Mo Mo Mo, ×1, 12.89, +62.7, left the framework
Mo Sn Mo Mo Sn Mo Mo Mo Mo, ×1, 13.07, +71.5
Mo Sn Mo Mo Mo Mo Sn Mo Mo, ×1, 12.86, +39.8
Mo Mo Mo Mo Mo Sn Mo Mo Sn, ×1, 13.16, +122.6
Mo Mo Mo Sn Mo Mo Sn Mo Mo, ×1, 12.78, 0.0
Sn Mo Mo Sn Mo Mo Mo Mo Mo, ×1, 12.78, +30.6
Sn Sn Mo Mo Mo Mo Mo Mo Mo, ×1, 12.99, +29.0, left the framework
Mo Sn Mo Mo Mo Mo Mo Sn Mo, ×1, 12.66, +37.9
Mo Mo Sn Mo Mo Mo Mo Mo Sn, ×1, 13.78, +92.8
Mo Mo Mo Sn Mo Mo Mo Sn Mo, ×1, 12.63, +0.7
Sn Mo Mo Mo Mo Sn Mo Mo Mo, ×1, 12.94, +67.4
Mo Mo Sn Mo Mo Mo Sn Mo Mo, ×1, 12.91, +64.1
Mo Mo Mo Mo Mo Sn Mo Sn Mo, ×1, 13.20, +78.4
Mo Mo Mo Sn Mo Mo Mo Mo Sn, ×1, 12.92, +117.2
Mo Mo Sn Mo Mo Mo Mo Sn Mo, ×1, 12.74, +77.8
Mo Mo Mo Mo Mo Sn Sn Mo Mo, ×1, 13.15, +59.2
Mo Sn Mo Mo Mo Mo Mo Mo Sn, ×1, 13.25, +99.0
Sn Mo Sn Mo Mo Mo Mo Mo Mo, ×1, 12.85, +90.4
Mo Mo Mo Mo Sn Sn Mo Mo Mo, ×1, 13.32, +132.1
Mo Mo Sn Mo Sn Mo Mo Mo Mo, ×1, 13.16, +60.6, left the framework

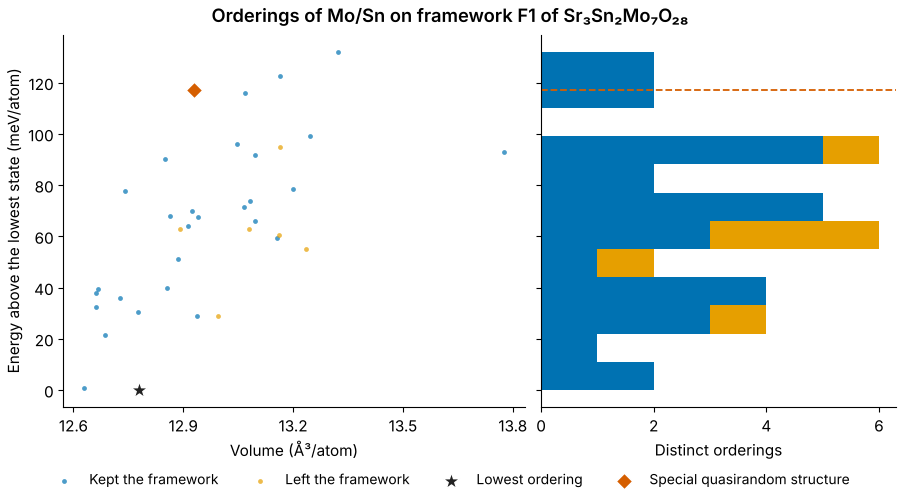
The 36 distinct orderings of Mo/Sn in the 40-atom cell of framework F1 lie from 0.0 to +132.1 meV/atom once relaxed. The special quasirandom structure lies at +117.2. The mean over all arrangements is +64.9. In 6 the atoms left the framework.
